# Inelastic neutron scattering: NaCuAgAuO2, polymorph F1

The nominal charges in NaCuAgAuO2 are Na +1, Cu +1, Ag +1, Au +1 and O -2.

The phonons here are calculated in the learned interatomic potential that was used for the structure search.

A neutron that creates a phonon loses that phonon's energy, so the scattering at each momentum transfer Q maps the spectrum. For one mode of angular frequency ω and eigenvector e, the strength is |Σ b·exp(−Q·U·Q/2)·(Q·e)/√m|²·(n + 1)·ħ/(2ω). Σ runs over the primitive cell's N atoms, b is the natural element's coherent scattering length in pymatgen's table, U the atom's mean square displacement, m its mass and n the mode's occupation. The dynamical matrix is taken at Q with the atoms' positions in its phases, so e already holds the phase factor through which the atoms interfere. S(Q, E) is the sum of the strengths in an energy bin, averaged over the directions of Q, and divided by N and by the bin's width. Modes under 0.1 THz are left out.

Polymorph F1 is an ensemble of orderings, and the values are those of ordering F1-19 (P1, 48 atoms) alone. It stands for 13% of the weight at 300 K, which is its own and that of any other orderings that weren't calculated and are assigned to it. It is periodic, so disorder among the sites isn't included.

## Ordering F1-19

The phonons are the learned potential's, from a supercell of 3024 atoms. In each of 40 shells of Q, 0.25 1/Å thick, 100 vectors were drawn at random. The table gives S(Q, E) in thousandths of fm² per meV and atom, averaged over ranges of Q in 1/Å. Empty rows are skipped. Below the optical modes the scattering comes from few of the vectors, and is the least sure. Warming fills the low modes, but its thermal factor also weakens every one-phonon line, so the warm spectrum can lie under the cold one at high energies.

| Energy (meV) | 20 K, Q 0 to 2 | 20 K, Q 2 to 4 | 20 K, Q 4 to 6 | 20 K, Q 6 to 8 | 20 K, Q 8 to 10 | 300 K, Q 2 to 10 |
| --- | --- | --- | --- | --- | --- | --- |
| 0.0 to 2.2 | 0.6 | 12.8 | 10.5 | 13.8 | 48.3 | 139.0 |
| 2.2 to 4.4 | 0.6 | 15.6 | 34.0 | 73.2 | 108.7 | 267.4 |
| 4.4 to 6.6 | 1.6 | 23.1 | 55.9 | 88.7 | 149.5 | 253.2 |
| 6.6 to 8.8 | 2.2 | 26.5 | 68.7 | 120.0 | 221.5 | 266.7 |
| 8.8 to 11.0 | 3.3 | 36.1 | 83.4 | 154.4 | 262.1 | 272.2 |
| 11.0 to 13.2 | 3.3 | 29.4 | 70.9 | 141.2 | 222.9 | 201.6 |
| 13.2 to 15.4 | 2.8 | 20.2 | 51.0 | 100.4 | 143.0 | 124.7 |
| 15.4 to 17.6 | 3.1 | 22.4 | 50.1 | 106.7 | 132.9 | 112.5 |
| 17.6 to 19.8 | 3.4 | 20.0 | 51.4 | 96.2 | 141.9 | 101.3 |
| 19.8 to 22.0 | 1.6 | 10.1 | 24.9 | 48.8 | 70.2 | 47.8 |
| 22.0 to 24.2 | 1.3 | 12.7 | 32.2 | 60.1 | 90.2 | 56.8 |
| 24.2 to 26.4 | 0.6 | 8.3 | 22.9 | 40.3 | 48.4 | 32.6 |
| 26.4 to 28.6 | 0.4 | 6.4 | 15.6 | 31.5 | 37.0 | 24.8 |
| 28.6 to 30.8 | 1.5 | 15.7 | 40.0 | 71.0 | 104.2 | 56.4 |
| 30.8 to 33.0 | 1.7 | 14.4 | 36.5 | 70.9 | 96.8 | 51.8 |
| 33.0 to 35.2 | 1.0 | 7.6 | 17.7 | 33.2 | 47.7 | 25.5 |
| 35.2 to 37.4 | 1.2 | 7.2 | 17.4 | 31.2 | 46.9 | 24.4 |
| 37.4 to 39.6 | 1.2 | 9.5 | 25.5 | 46.8 | 65.8 | 33.3 |
| 39.6 to 41.8 | 0.9 | 7.8 | 20.0 | 39.8 | 49.0 | 25.8 |
| 41.8 to 44.0 | 0.5 | 4.2 | 10.1 | 21.3 | 28.6 | 13.8 |
| 44.0 to 46.2 | 0.4 | 2.3 | 5.2 | 9.8 | 17.8 | 7.2 |
| 46.2 to 48.4 | 0.2 | 1.2 | 3.0 | 4.2 | 8.7 | 3.5 |
| 48.4 to 50.6 | 0.0 | 0.4 | 1.9 | 1.9 | 3.6 | 1.8 |
| 50.6 to 52.8 | 0.1 | 1.4 | 4.4 | 6.3 | 8.8 | 4.6 |
| 52.8 to 55.0 | 0.3 | 1.8 | 5.1 | 9.0 | 12.8 | 6.2 |
| 55.0 to 57.2 | 0.2 | 1.3 | 4.2 | 6.3 | 10.4 | 4.8 |
| 57.2 to 59.4 | 0.4 | 2.2 | 6.2 | 10.0 | 15.3 | 7.1 |
| 59.4 to 61.6 | 0.4 | 2.3 | 6.3 | 10.4 | 16.3 | 7.4 |
| 61.6 to 63.8 | 0.4 | 5.1 | 15.0 | 22.5 | 35.6 | 16.5 |
| 63.8 to 66.0 | 0.4 | 3.9 | 11.2 | 21.6 | 27.2 | 13.6 |
| 66.0 to 68.2 | 1.4 | 7.3 | 19.4 | 33.8 | 49.6 | 22.9 |
| 68.2 to 70.4 | 0.5 | 2.8 | 7.9 | 13.6 | 24.0 | 9.9 |
| 70.4 to 72.6 | 1.4 | 5.3 | 15.3 | 30.0 | 43.7 | 19.4 |
| 72.6 to 74.8 | 1.5 | 5.8 | 15.8 | 25.6 | 43.0 | 18.6 |
| 74.8 to 77.0 | 1.2 | 5.7 | 14.4 | 23.4 | 37.6 | 16.6 |
| 77.0 to 79.2 | 1.1 | 4.4 | 11.9 | 20.0 | 34.8 | 14.4 |
| 79.2 to 81.4 | 0.2 | 1.2 | 3.6 | 6.3 | 9.8 | 4.2 |
| 81.4 to 83.6 | 0.2 | 1.4 | 2.6 | 3.7 | 8.7 | 3.3 |
| 83.6 to 85.8 | 0.0 | 0.2 | 0.4 | 0.9 | 1.7 | 0.6 |

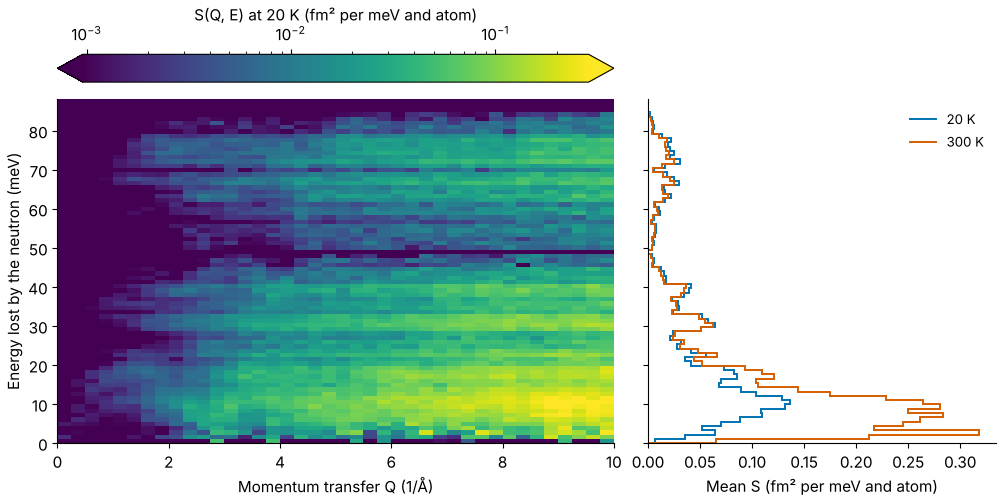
The coherent one-phonon scattering by a powder of ordering F1-19 at 20 K (left, on a logarithmic scale), and its mean over Q from 2 to 10 1/Å at two temperatures (right). The speckle comes from sampling 100 vectors in each shell of Q.

These are the peaks of the mean spectrum at 20 K. A peak is a bin, 1.10 meV wide, that stands over three combined standard errors above the dip between it and any higher one. The search starts after the first bin that lies wholly above 0.1 THz, and at most the ten highest are listed.

| Energy (meV) | THz | S (fm² per meV and atom) | Standard error of S over ten batches of directions |
| --- | --- | --- | --- |
| 10.5 | 2.53 | 0.1364 | ±0.0021 |
| 17.1 | 4.12 | 0.0858 | ±0.0018 |
| 22.6 | 5.46 | 0.0560 | ±0.0018 |
| 25.9 | 6.25 | 0.0319 | ±0.0010 |
| 30.3 | 7.32 | 0.0645 | ±0.0014 |
| 34.7 | 8.38 | 0.0295 | ±0.0008 |
| 40.2 | 9.71 | 0.0412 | ±0.0017 |
| 66.6 | 16.10 | 0.0299 | ±0.0013 |
| 72.1 | 17.43 | 0.0308 | ±0.0011 |
| 74.3 | 17.96 | 0.0245 | ±0.0005 |

## Limits

As a test, six supercells were drawn from the harmonic phonons' own distribution of displacements, with zero-point motion. This is the rms force that the harmonic constants miss in them, as a share of the whole, at the first of 100, 300 and 600 K where it passes 40%. The test's supercell is smaller than the phonons', and has harmonic constants of its own. A large share need not shift an element's mean frequency much.

| T (K) | All atoms of ordering F1-19 | O | Na | Cu | Ag | Au |
| --- | --- | --- | --- | --- | --- | --- |
| 600 | 37% | 38% | 48% | 26% | 45% | 42% |

Ordering F1-1 gives no value. In the learned potential 1.77% of its harmonic modes are imaginary beyond 0.3i THz, down to 15.57i THz, in a supercell of 3120 atoms. Most of those modes are interpolated between the supercell's own wave vectors. At q = (−1/2, 1/3, −1/3) in the conventional cell's reciprocal axes, interpolation gives 15.57i THz, and a supercell that holds that wave vector gives 15.58i THz. So the structure may distort when cold. Values that start from harmonic phonons are given only where that share is at most 0.3%. Thermal motion may still hold the structure, which only dynamics can show. The bars cover the sampling alone. Incoherent scattering, absorption, scattering by several phonons and the modes' widths are left out, as is which Q and E an instrument can reach. For Na in ordering F1-19 48% of the rms force isn't harmonic at 600 K, so that element's motion is rough from there. No separate long-range electric term is added to the phonons, so the splitting of longitudinal from transverse optical modes is missing at Γ and rough near it. The potential has no spins, and magnetic scattering is left out.
